# Inelastic neutron scattering: Sr5Ti9Hg3PbO27, polymorph F3

The nominal charges in Sr5Ti9Hg3PbO27 are Sr +2, Ti +4, Hg +2, Pb +2 and O -2.

The phonons here are calculated in the learned interatomic potential that was used for the structure search.

A neutron that creates a phonon loses that phonon's energy, so the scattering at each momentum transfer Q maps the spectrum. For one mode of angular frequency ω and eigenvector e, the strength is |Σ b·exp(−Q·U·Q/2)·(Q·e)/√m|²·(n + 1)·ħ/(2ω). Σ runs over the primitive cell's N atoms, b is the natural element's coherent scattering length in pymatgen's table, U the atom's mean square displacement, m its mass and n the mode's occupation. The dynamical matrix is taken at Q with the atoms' positions in its phases, so e already holds the phase factor through which the atoms interfere. S(Q, E) is the sum of the strengths in an energy bin, averaged over the directions of Q, and divided by N and by the bin's width. Modes under 0.1 THz are left out.

Polymorph F3 is an ensemble of orderings. This covers ordering F3-13 (P1, 45 atoms) and ordering F3-1 (P1, 45 atoms), which stand for 53% and 42% of its weight at 300 K, each for itself and for any uncalculated orderings that are assigned to it.

## Ordering F3-13

The phonons are the learned potential's, from a supercell of 3510 atoms. In each of 40 shells of Q, 0.25 1/Å thick, 100 vectors were drawn at random. The table gives S(Q, E) in thousandths of fm² per meV and atom, averaged over ranges of Q in 1/Å. Empty rows are skipped. Below the optical modes the scattering comes from few of the vectors, and is the least sure. Warming fills the low modes, but its thermal factor also weakens every one-phonon line, so the warm spectrum can lie under the cold one at high energies.

| Energy (meV) | 20 K, Q 0 to 2 | 20 K, Q 2 to 4 | 20 K, Q 4 to 6 | 20 K, Q 6 to 8 | 20 K, Q 8 to 10 | 300 K, Q 2 to 10 |
| --- | --- | --- | --- | --- | --- | --- |
| 0.0 to 2.6 | 0.1 | 4.4 | 73.3 | 3.5 | 12.8 | 236.3 |
| 2.6 to 5.3 | 0.6 | 4.0 | 12.8 | 13.9 | 37.3 | 67.9 |
| 5.3 to 7.9 | 5.7 | 42.0 | 105.6 | 197.5 | 304.0 | 435.4 |
| 7.9 to 10.6 | 2.1 | 20.7 | 55.5 | 94.7 | 159.9 | 195.2 |
| 10.6 to 13.2 | 1.4 | 19.1 | 49.9 | 85.0 | 141.0 | 151.6 |
| 13.2 to 15.8 | 2.0 | 23.6 | 59.3 | 104.0 | 163.5 | 158.0 |
| 15.8 to 18.5 | 1.2 | 16.0 | 42.9 | 71.4 | 110.1 | 96.8 |
| 18.5 to 21.1 | 0.7 | 16.6 | 42.0 | 74.7 | 109.9 | 88.0 |
| 21.1 to 23.8 | 0.7 | 18.6 | 45.9 | 81.4 | 120.8 | 89.3 |
| 23.8 to 26.4 | 0.8 | 18.5 | 43.2 | 78.4 | 114.9 | 80.5 |
| 26.4 to 29.0 | 0.8 | 15.1 | 37.0 | 65.1 | 97.9 | 64.3 |
| 29.0 to 31.7 | 0.9 | 15.1 | 36.9 | 65.5 | 97.1 | 61.2 |
| 31.7 to 34.3 | 0.9 | 13.3 | 34.1 | 60.2 | 85.5 | 53.1 |
| 34.3 to 36.9 | 1.1 | 12.5 | 31.0 | 57.8 | 81.8 | 48.6 |
| 36.9 to 39.6 | 1.3 | 11.8 | 28.5 | 51.9 | 74.6 | 42.9 |
| 39.6 to 42.2 | 1.5 | 10.6 | 27.4 | 51.6 | 74.6 | 41.1 |
| 42.2 to 44.9 | 1.5 | 9.3 | 25.7 | 44.1 | 66.4 | 35.6 |
| 44.9 to 47.5 | 1.6 | 7.8 | 21.4 | 37.0 | 57.6 | 29.6 |
| 47.5 to 50.1 | 1.4 | 6.5 | 18.2 | 31.4 | 47.2 | 24.2 |
| 50.1 to 52.8 | 1.2 | 5.6 | 15.6 | 28.1 | 40.9 | 20.8 |
| 52.8 to 55.4 | 1.4 | 5.1 | 14.4 | 24.1 | 38.4 | 18.7 |
| 55.4 to 58.1 | 1.3 | 5.5 | 13.9 | 26.2 | 36.5 | 18.6 |
| 58.1 to 60.7 | 1.8 | 8.2 | 21.1 | 38.5 | 58.6 | 28.5 |
| 60.7 to 63.3 | 1.6 | 7.8 | 19.7 | 37.0 | 56.2 | 27.1 |
| 63.3 to 66.0 | 1.2 | 5.6 | 14.5 | 27.6 | 40.8 | 19.9 |
| 66.0 to 68.6 | 0.9 | 5.0 | 12.5 | 23.0 | 34.0 | 16.7 |
| 68.6 to 71.3 | 0.6 | 3.7 | 9.3 | 17.4 | 26.2 | 12.7 |
| 71.3 to 73.9 | 0.4 | 3.2 | 8.7 | 15.8 | 24.0 | 11.5 |
| 73.9 to 76.5 | 0.2 | 1.4 | 4.2 | 7.7 | 11.0 | 5.4 |
| 76.5 to 79.2 | 0.0 | 0.0 | 0.0 | 0.0 | 0.0 | 0.0 |
| 79.2 to 81.8 | 0.0 | 0.0 | 0.1 | 0.0 | 0.0 | 0.0 |
| 81.8 to 84.5 | 0.0 | 0.0 | 0.0 | 0.0 | 0.0 | 0.0 |
| 84.5 to 87.1 | 0.0 | 0.0 | 0.0 | 0.2 | 0.1 | 0.1 |
| 87.1 to 89.7 | 0.0 | 0.0 | 0.0 | 0.1 | 0.1 | 0.1 |
| 89.7 to 92.4 | 0.3 | 1.2 | 2.6 | 5.7 | 7.6 | 3.7 |
| 92.4 to 95.0 | 0.2 | 0.8 | 2.1 | 3.7 | 5.4 | 2.6 |
| 95.0 to 97.6 | 0.3 | 0.9 | 2.6 | 5.3 | 7.9 | 3.6 |
| 97.6 to 100.3 | 0.5 | 2.0 | 5.5 | 10.0 | 14.2 | 6.8 |
| 100.3 to 102.9 | 0.7 | 2.4 | 6.6 | 12.8 | 17.3 | 8.4 |
| 102.9 to 105.6 | 0.6 | 1.4 | 3.9 | 7.3 | 11.3 | 5.2 |
| 105.6 to 108.2 | 0.0 | 0.0 | 0.0 | 0.2 | 0.2 | 0.1 |

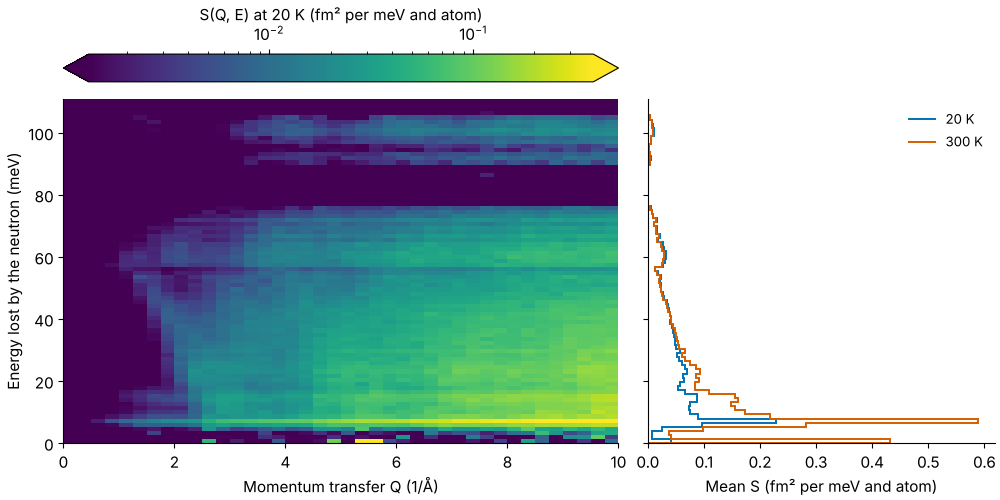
The coherent one-phonon scattering by a powder of ordering F3-13 at 20 K (left, on a logarithmic scale), and its mean over Q from 2 to 10 1/Å at two temperatures (right). The speckle comes from sampling 100 vectors in each shell of Q.

These are the peaks of the mean spectrum at 20 K. A peak is a bin, 1.32 meV wide, that stands over three combined standard errors above the dip between it and any higher one. The search starts after the first bin that lies wholly above 0.1 THz, and at most the ten highest are listed.

| Energy (meV) | THz | S (fm² per meV and atom) | Standard error of S over ten batches of directions |
| --- | --- | --- | --- |
| 7.3 | 1.75 | 0.2283 | ±0.0020 |
| 15.2 | 3.67 | 0.0884 | ±0.0012 |
| 23.1 | 5.58 | 0.0699 | ±0.0009 |
| 29.7 | 7.18 | 0.0580 | ±0.0009 |
| 60.0 | 14.52 | 0.0324 | ±0.0005 |
| 66.6 | 16.11 | 0.0218 | ±0.0003 |
| 71.9 | 17.39 | 0.0161 | ±0.0003 |
| 91.7 | 22.18 | 0.0051 | ±0.0002 |
| 100.9 | 24.41 | 0.0112 | ±0.0003 |

## Ordering F3-1

The phonons are the learned potential's, from a supercell of 3510 atoms. In each of 40 shells of Q, 0.25 1/Å thick, 100 vectors were drawn at random. The table gives S(Q, E) in thousandths of fm² per meV and atom, averaged over ranges of Q in 1/Å. Empty rows are skipped. Below the optical modes the scattering comes from few of the vectors, and is the least sure. Warming fills the low modes, but its thermal factor also weakens every one-phonon line, so the warm spectrum can lie under the cold one at high energies.

| Energy (meV) | 20 K, Q 0 to 2 | 20 K, Q 2 to 4 | 20 K, Q 4 to 6 | 20 K, Q 6 to 8 | 20 K, Q 8 to 10 | 300 K, Q 2 to 10 |
| --- | --- | --- | --- | --- | --- | --- |
| 0.0 to 2.6 | 0.1 | 3.1 | 14.4 | 28.9 | 7.9 | 121.5 |
| 2.6 to 5.3 | 0.3 | 2.5 | 8.3 | 14.8 | 30.7 | 60.1 |
| 5.3 to 7.9 | 4.6 | 35.8 | 88.9 | 170.7 | 269.9 | 391.8 |
| 7.9 to 10.5 | 2.9 | 23.7 | 61.2 | 111.0 | 182.2 | 224.2 |
| 10.5 to 13.1 | 1.6 | 20.3 | 52.1 | 96.1 | 143.6 | 161.3 |
| 13.1 to 15.8 | 2.0 | 22.7 | 57.0 | 100.2 | 153.3 | 150.4 |
| 15.8 to 18.4 | 1.2 | 16.3 | 42.4 | 76.1 | 115.0 | 100.5 |
| 18.4 to 21.0 | 0.7 | 15.7 | 39.9 | 68.7 | 104.4 | 83.2 |
| 21.0 to 23.6 | 0.7 | 18.7 | 48.2 | 82.4 | 121.8 | 91.4 |
| 23.6 to 26.3 | 0.8 | 18.6 | 45.4 | 79.9 | 119.2 | 83.6 |
| 26.3 to 28.9 | 0.8 | 15.7 | 38.7 | 67.8 | 99.1 | 66.7 |
| 28.9 to 31.5 | 0.8 | 14.6 | 36.5 | 64.3 | 92.9 | 60.0 |
| 31.5 to 34.1 | 0.9 | 13.2 | 33.5 | 58.7 | 84.1 | 52.3 |
| 34.1 to 36.8 | 1.1 | 12.4 | 31.0 | 59.2 | 83.4 | 49.5 |
| 36.8 to 39.4 | 1.2 | 11.4 | 28.6 | 53.8 | 77.9 | 44.3 |
| 39.4 to 42.0 | 1.5 | 10.7 | 27.1 | 51.3 | 74.6 | 41.2 |
| 42.0 to 44.6 | 1.5 | 9.6 | 24.8 | 44.2 | 66.6 | 35.7 |
| 44.6 to 47.3 | 1.5 | 8.4 | 22.0 | 39.2 | 57.6 | 30.7 |
| 47.3 to 49.9 | 1.3 | 6.7 | 18.3 | 32.7 | 47.9 | 25.0 |
| 49.9 to 52.5 | 1.2 | 5.6 | 16.1 | 27.0 | 40.6 | 20.7 |
| 52.5 to 55.1 | 1.3 | 5.8 | 15.9 | 25.9 | 40.7 | 20.1 |
| 55.1 to 57.8 | 1.3 | 5.4 | 14.1 | 24.7 | 36.5 | 18.3 |
| 57.8 to 60.4 | 1.8 | 7.8 | 19.3 | 36.8 | 54.3 | 26.7 |
| 60.4 to 63.0 | 1.7 | 7.2 | 19.1 | 34.2 | 53.9 | 25.8 |
| 63.0 to 65.7 | 1.3 | 6.4 | 16.5 | 29.7 | 48.4 | 22.8 |
| 65.7 to 68.3 | 1.0 | 5.5 | 13.5 | 26.1 | 38.5 | 18.9 |
| 68.3 to 70.9 | 0.6 | 3.7 | 10.2 | 18.3 | 28.4 | 13.6 |
| 70.9 to 73.5 | 0.4 | 2.9 | 7.1 | 13.4 | 19.7 | 9.6 |
| 73.5 to 76.2 | 0.3 | 2.1 | 5.5 | 9.6 | 13.9 | 6.9 |
| 76.2 to 78.8 | 0.0 | 0.0 | 0.0 | 0.1 | 0.0 | 0.0 |
| 78.8 to 81.4 | 0.0 | 0.0 | 0.1 | 0.1 | 0.0 | 0.0 |
| 81.4 to 84.0 | 0.0 | 0.0 | 0.1 | 0.0 | 0.1 | 0.1 |
| 84.0 to 86.7 | 0.0 | 0.0 | 0.0 | 0.1 | 0.2 | 0.1 |
| 86.7 to 89.3 | 0.0 | 0.1 | 0.2 | 0.5 | 0.4 | 0.2 |
| 89.3 to 91.9 | 0.3 | 1.3 | 3.3 | 6.1 | 8.6 | 4.2 |
| 91.9 to 94.5 | 0.2 | 0.7 | 1.7 | 3.2 | 4.7 | 2.2 |
| 94.5 to 97.2 | 0.0 | 0.2 | 0.5 | 1.0 | 1.5 | 0.7 |
| 97.2 to 99.8 | 0.5 | 1.9 | 5.0 | 9.6 | 13.6 | 6.5 |
| 99.8 to 102.4 | 0.7 | 2.5 | 6.6 | 12.4 | 17.7 | 8.5 |
| 102.4 to 105.0 | 0.7 | 1.8 | 5.4 | 9.6 | 14.6 | 6.8 |
| 105.0 to 107.7 | 0.3 | 0.5 | 1.5 | 2.8 | 4.2 | 2.0 |

These are the peaks of the mean spectrum at 20 K. A peak is a bin, 1.31 meV wide, that stands over three combined standard errors above the dip between it and any higher one. The search starts after the first bin that lies wholly above 0.1 THz, and at most the ten highest are listed.

| Energy (meV) | THz | S (fm² per meV and atom) | Standard error of S over ten batches of directions |
| --- | --- | --- | --- |
| 7.2 | 1.75 | 0.1984 | ±0.0019 |
| 15.1 | 3.65 | 0.0912 | ±0.0016 |
| 23.0 | 5.56 | 0.0730 | ±0.0013 |
| 29.5 | 7.14 | 0.0568 | ±0.0005 |
| 53.2 | 12.86 | 0.0248 | ±0.0005 |
| 59.7 | 14.45 | 0.0312 | ±0.0007 |
| 75.5 | 18.26 | 0.0091 | ±0.0002 |
| 91.3 | 22.07 | 0.0054 | ±0.0003 |
| 100.4 | 24.29 | 0.0125 | ±0.0002 |
| 103.1 | 24.92 | 0.0101 | ±0.0003 |

## Limits

As a test, six supercells were drawn from the harmonic phonons' own distribution of displacements, with zero-point motion. This is the rms force that the harmonic constants miss in them, as a share of the whole, at the first of 100, 300 and 600 K where it passes 40%. The test's supercell is smaller than the phonons', and has harmonic constants of its own. A large share need not shift an element's mean frequency much.

| T (K) | All atoms of ordering F3-13 | O | Ti | Sr | Hg | Pb |
| --- | --- | --- | --- | --- | --- | --- |
| 600 | 42% | 39% | 47% | 36% | 44% | 56% |

| T (K) | All atoms of ordering F3-1 | O | Ti | Sr | Hg | Pb |
| --- | --- | --- | --- | --- | --- | --- |
| 600 | 44% | 40% | 49% | 37% | 44% | 45% |

The bars cover the sampling alone. Incoherent scattering, absorption, scattering by several phonons and the modes' widths are left out, as is which Q and E an instrument can reach. With the force constants interpolated between the supercell's own wave vectors, ordering F3-13 has imaginary modes down to 0.87i THz, which are left out of any sum that meets them. At q = (1/5, 1/5, 2/5) in the conventional cell's reciprocal axes, interpolation gives 0.87i THz, and a supercell that holds that wave vector gives 1.28 THz. So that mode is an artefact of the interpolation. False softness tends to overstate the atoms' thermal motion, and makes other values that hang on the lowest modes less sure. With the force constants interpolated between the supercell's own wave vectors, ordering F3-1 has imaginary modes down to 0.88i THz, which are left out of any sum that meets them. At q = (1/21, 1/7, 1/7) in the conventional cell's reciprocal axes, interpolation gives 0.88i THz, and a supercell that holds that wave vector gives 0.67 THz. So that mode is an artefact of the interpolation. False softness tends to overstate the atoms' thermal motion, and makes other values that hang on the lowest modes less sure. In ordering F3-13 42% of the rms force at 600 K isn't harmonic, so its values at that temperature and above are rough. In ordering F3-1 44% of the rms force at 600 K isn't harmonic, so its values at that temperature and above are rough. No separate long-range electric term is added to the phonons, so the splitting of longitudinal from transverse optical modes is missing at Γ and rough near it. Neutrons are strongly absorbed by natural Hg, and that absorption is left out.
